# Adsorption of small molecules: TiSi3PbSe9, polymorph F2

The nominal charges in TiSi3PbSe9 are Ti +4, Si +4, Pb +2 and Se -2.

## Set-up

The slabs are cut from polymorph F2, in its state F2-1, as DFT relaxed it. Its indices are those of the surface energies.

The adsorption energy is E = E_both − E_slab − E_molecule, which is negative where the molecule binds. It bears on how the crystal takes to air, and on its use as a sensor or a catalyst.

The face is (010), on its best cut. It is in a slab of 112 atoms whose surface cell is 12.27 by 16.67 Å at 91.9°, with one molecule in it. The sites are searched in PET-MAD, an open machine-learned potential trained on r²SCAN, with the D3 dispersion correction added. In each try the molecule is turned at random, lowered at a random place until it touches, and relaxed together with 28 of the slab's atoms. Those over 4 Å under the top are held. Water is also started split, as OH and H. A molecule counts as split if its own bonds have changed. After each try the molecule is taken away and the face relaxed again. If that lies over 0.05 eV under the clean face, the molecule has also set off a change of the face, and E_slab is the changed face's energy. A try doesn't count if it gains over 6 eV, if it only swaps an H with the slab, or if the molecule or a piece of it ends over 4.5 Å from the slab.

## The search

PET-MAD returned −589.3599 eV for the clean slab, and the following for the molecules alone.

| Molecule | Energy (eV) | Bonds (Å) |
| --- | --- | --- |
| H₂O | −15.3019 | O–H 0.96, O–H 0.96 |
| CO₂ | −24.7570 | C–O 1.16, C–O 1.16 |
| CO | −16.0395 | O–C 1.13 |
| NH₃ | −20.7768 | N–H 1.01, N–H 1.01, N–H 1.01 |

### H₂O

The contacts are the shortest distance from each of the molecule's elements to the slab, and name the molecule's atom first. The height is its mean above the face's outermost atom.

| Started | Ended | Energy (eV) | E_slab (eV) | Adsorption energy (eV) | Its bonds (Å) | Closest contacts (Å) | Height (Å) | Face's largest move (Å) | Counts |
| --- | --- | --- | --- | --- | --- | --- | --- | --- | --- |
| whole | whole | −605.1252 | −589.3599 | −0.463 | O–H 0.96, O–H 0.97 | H–Se 2.48, O–Pb 2.83 | 0.04 | 0.10 | yes |
| whole | whole | −605.1106 | −589.3599 | −0.449 | O–H 0.97, O–H 0.97 | H–Se 2.75, O–Pb 2.79 | 0.17 | 0.24 | yes |
| whole | whole | −605.0389 | −589.3599 | −0.377 | O–H 0.96, O–H 0.96 | H–Se 2.85, O–Pb 2.88 | 1.45 | 0.09 | yes |
| whole | whole | −605.0244 | −589.3599 | −0.363 | O–H 0.96, O–H 0.97 | H–Se 2.45, O–Pb 2.86 | 1.33 | 0.23 | yes |
| whole | whole | −604.9901 | −589.3599 | −0.328 | O–H 0.96, O–H 0.96 | H–Se 2.81, O–Pb 2.91 | 2.17 | 0.10 | yes |
| whole | whole | −604.9420 | −589.3599 | −0.280 | O–H 0.96, O–H 0.96 | O–Pb 2.86, H–Pb 3.31 | 1.86 | 0.08 | yes |
| whole | whole | −604.9005 | −589.3599 | −0.239 | O–H 0.96, O–H 0.97 | H–Se 2.49, O–Se 3.35 | 1.48 | 0.20 | yes |
| whole | whole | −604.8676 | −589.3599 | −0.206 | O–H 0.96, O–H 0.96 | H–Se 2.69, O–Se 3.31 | 0.09 | 0.04 | yes |
| split | whole | −604.8648 | −589.3599 | −0.203 | O–H 0.96, O–H 0.96 | H–Se 2.60, O–Se 3.52 | −0.03 | 0.06 | yes |
| whole | whole | −604.8596 | −589.3599 | −0.198 | O–H 0.96, O–H 0.96 | H–Se 2.71, O–Se 3.52 | 0.02 | 0.03 | yes |
| split | whole | −604.8467 | −589.3599 | −0.185 | O–H 0.96, O–H 0.96 | H–Se 2.69, O–Se 3.62 | 1.13 | 0.04 | yes |
| whole | whole | −604.8375 | −589.3599 | −0.176 | O–H 0.96, O–H 0.96 | H–Se 2.76, O–Se 3.72 | 1.21 | 0.08 | yes |
| whole | whole | −604.8209 | −589.3599 | −0.159 | O–H 0.96, O–H 0.96 | H–Se 3.06, O–Se 3.32 | 0.00 | 0.05 | yes |
| split | whole | −604.8189 | −589.3599 | −0.157 | O–H 0.96, O–H 0.96 | H–Se 2.69, O–Se 3.30 | 0.38 | 0.05 | yes |
| whole | whole | −604.7957 | −589.3599 | −0.134 | O–H 0.96, O–H 0.96 | H–Se 2.96, O–Se 3.44 | 1.12 | 0.09 | yes |
| whole | whole | −604.7951 | −589.3599 | −0.133 | O–H 0.96, O–H 0.96 | H–Se 3.06, O–Se 3.21 | −0.80 | 0.04 | yes |
| whole | whole | −604.7754 | −589.3599 | −0.114 | O–H 0.96, O–H 0.96 | H–Se 2.77, O–Se 3.69 | 0.22 | 0.05 | yes |
| split | split | −604.4448 | −589.3599 | 0.217 | O–H 0.96 | H–Se 1.46, O–Si 1.64 | −0.31 | 1.96 | yes |
| split | split | −603.4786 | −589.3599 | 1.183 | O–H 0.96 | H–Se 1.47, O–Si 1.69 | −0.79 | 0.65 | yes |
| split | split | −603.4564 | −589.3599 | 1.205 | O–H 0.96 | H–Se 1.48, O–Pb 2.12 | −0.65 | 0.90 | yes |
| split | split | −603.3133 | −589.3599 | 1.348 | O–H 0.96 | H–Se 1.57, O–Pb 2.15 | −0.19 | 0.68 | yes |
| split | split | −603.3099 | −589.3599 | 1.352 | O–H 0.96 | H–Se 1.55, O–Pb 2.14 | 0.28 | 0.75 | yes |
| split | split | −603.3051 | −589.3599 | 1.357 | O–H 0.97 | H–Se 1.49, O–Si 1.66 | −0.74 | 1.27 | yes, though still falling |
| split | split | −603.0894 | −589.3599 | 1.572 | O–H 0.96 | H–Se 1.54, O–Pb 2.11 | 0.06 | 0.93 | yes |
| split | split | −603.0566 | −589.3599 | 1.605 | O–H 0.96 | H–Se 1.54, O–Pb 2.13 | 0.22 | 0.87 | yes |
| split | split | −602.4107 | −589.3599 | 2.251 | O–H 0.97 | H–Si 1.48, O–Se 1.83 | −1.55 | 1.13 | yes |
| split | split | −602.1974 | −589.3599 | 2.464 | O–H 0.97 | H–Se 1.47, O–Se 1.83 | −2.01 | 0.33 | yes |
| split | split | −602.1288 | −589.3599 | 2.533 | O–H 0.99 | O–Se 1.83, H–Pb 2.00 | 0.66 | 0.56 | yes |

### CO₂

| Started | Ended | Energy (eV) | E_slab (eV) | Adsorption energy (eV) | Its bonds (Å) | Closest contacts (Å) | Height (Å) | Face's largest move (Å) | Counts |
| --- | --- | --- | --- | --- | --- | --- | --- | --- | --- |
| whole | whole | −614.5038 | −589.3599 | −0.387 | C–O 1.16, C–O 1.16 | C–Se 3.31, O–Pb 3.35 | 1.28 | 0.04 | yes |
| whole | whole | −614.4736 | −589.3599 | −0.357 | C–O 1.16, C–O 1.16 | C–Se 3.52, O–Se 3.65 | 0.46 | 0.04 | yes |
| whole | whole | −614.4731 | −589.3599 | −0.356 | C–O 1.16, C–O 1.16 | O–Se 3.48, C–Se 3.56 | 0.12 | 0.03 | yes |
| whole | whole | −614.4524 | −589.3599 | −0.335 | C–O 1.16, C–O 1.16 | O–Se 3.43, C–Se 3.58 | −0.42 | 0.04 | yes |
| whole | whole | −614.4428 | −589.3599 | −0.326 | C–O 1.16, C–O 1.16 | O–Se 3.38, C–Se 3.61 | −0.03 | 0.05 | yes |
| whole | whole | −614.4291 | −589.3599 | −0.312 | C–O 1.16, C–O 1.16 | C–Se 3.53, O–Se 3.59 | 1.17 | 0.04 | yes |
| whole | whole | −614.4157 | −589.3599 | −0.299 | C–O 1.16, C–O 1.16 | O–Pb 3.41, C–Se 3.44 | 2.48 | 0.07 | yes |
| whole | whole | −614.4096 | −589.3599 | −0.293 | C–O 1.16, C–O 1.16 | O–Pb 3.36, C–Se 3.48 | 2.24 | 0.07 | yes |
| whole | whole | −614.4081 | −589.3599 | −0.291 | C–O 1.16, C–O 1.16 | O–Se 3.58, C–Se 3.85 | 0.60 | 0.03 | yes |
| whole | whole | −614.4047 | −589.3599 | −0.288 | C–O 1.16, C–O 1.16 | O–Pb 3.34, C–Se 3.90 | 2.97 | 0.06 | yes |
| whole | whole | −614.3875 | −589.3599 | −0.271 | C–O 1.16, C–O 1.16 | O–Se 3.71, C–Se 4.09 | 1.78 | 0.05 | yes |
| whole | whole | −614.3818 | −589.3599 | −0.265 | C–O 1.16, C–O 1.16 | O–Se 3.75, C–Se 3.83 | 1.38 | 0.05 | yes |
| whole | whole | −614.3662 | −589.3599 | −0.249 | C–O 1.16, C–O 1.16 | C–Se 3.72, O–Se 3.75 | 3.50 | 0.03 | yes |
| whole | whole | −614.3540 | −589.3599 | −0.237 | C–O 1.16, C–O 1.16 | O–Pb 3.37, C–Pb 3.81 | 2.69 | 0.03 | yes |

### CO

| Started | Ended | Energy (eV) | E_slab (eV) | Adsorption energy (eV) | Its bonds (Å) | Closest contacts (Å) | Height (Å) | Face's largest move (Å) | Counts |
| --- | --- | --- | --- | --- | --- | --- | --- | --- | --- |
| whole | whole | −605.5571 | −589.3599 | −0.158 | O–C 1.13 | C–Se 3.61, O–Se 3.64 | 0.31 | 0.03 | yes |
| whole | whole | −605.5549 | −589.3599 | −0.156 | O–C 1.13 | C–Se 3.51, O–Se 3.63 | 1.50 | 0.02 | yes |
| whole | whole | −605.5370 | −589.3599 | −0.138 | O–C 1.13 | O–Se 3.56, C–Se 3.68 | −0.35 | 0.04 | yes |
| whole | whole | −605.5279 | −589.3599 | −0.129 | O–C 1.13 | C–Se 3.66, O–Se 3.94 | 0.41 | 0.03 | yes |
| whole | whole | −605.5254 | −589.3599 | −0.126 | O–C 1.13 | C–Se 3.61, O–Se 3.90 | 1.21 | 0.05 | yes |
| whole | whole | −605.5248 | −589.3599 | −0.125 | O–C 1.13 | C–Se 3.52, O–Se 3.56 | 0.43 | 0.05 | yes |
| whole | whole | −605.5190 | −589.3599 | −0.120 | O–C 1.13 | C–Se 3.86, O–Se 3.96 | 1.71 | 0.03 | yes |
| whole | whole | −605.5163 | −589.3599 | −0.117 | O–C 1.13 | O–Se 3.68, C–Se 3.82 | 0.38 | 0.04 | yes |
| whole | whole | −605.5109 | −589.3599 | −0.112 | O–C 1.12 | C–Pb 3.35, O–Pb 4.09 | 2.55 | 0.03 | yes |
| whole | whole | −605.5081 | −589.3599 | −0.109 | O–C 1.13 | C–Pb 3.51, O–Se 3.81 | 2.25 | 0.07 | yes |
| whole | whole | −605.5024 | −589.3599 | −0.103 | O–C 1.12 | C–Pb 3.51, O–Se 3.91 | 2.18 | 0.06 | yes |
| whole | whole | −605.4977 | −589.3599 | −0.098 | O–C 1.13 | O–Se 3.68, C–Se 4.03 | 1.50 | 0.04 | yes |
| whole | whole | −605.4858 | −589.3599 | −0.087 | O–C 1.13 | O–Pb 3.71, C–Se 3.78 | 2.61 | 0.05 | yes |
| whole | whole | −605.4604 | −589.3599 | −0.061 | O–C 1.13 | C–Se 3.61, O–Se 3.68 | 3.32 | 0.05 | yes |

### NH₃

| Started | Ended | Energy (eV) | E_slab (eV) | Adsorption energy (eV) | Its bonds (Å) | Closest contacts (Å) | Height (Å) | Face's largest move (Å) | Counts |
| --- | --- | --- | --- | --- | --- | --- | --- | --- | --- |
| whole | whole | −610.7166 | −589.3599 | −0.580 | N–H 1.01, N–H 1.01, N–H 1.02 | H–Se 2.67, N–Pb 2.78 | 0.44 | 0.12 | yes |
| whole | whole | −610.6833 | −589.3599 | −0.547 | N–H 1.01, N–H 1.01, N–H 1.01 | N–Pb 2.82, H–Se 3.05 | 2.00 | 0.14 | yes |
| whole | whole | −610.6787 | −589.3599 | −0.542 | N–H 1.01, N–H 1.01, N–H 1.01 | N–Pb 2.77, H–Se 3.02 | 1.51 | 0.12 | yes |
| whole | whole | −610.6760 | −589.3599 | −0.539 | N–H 1.01, N–H 1.01, N–H 1.01 | N–Pb 2.78, H–Se 3.06 | 1.46 | 0.11 | yes |
| whole | whole | −610.6711 | −589.3599 | −0.534 | N–H 1.01, N–H 1.01, N–H 1.01 | N–Pb 2.78, H–Se 2.98 | 1.62 | 0.11 | yes |
| whole | whole | −610.6031 | −589.3599 | −0.466 | N–H 1.01, N–H 1.01, N–H 1.01 | N–Pb 2.81, H–Pb 3.23 | 2.12 | 0.09 | yes |
| whole | whole | −610.3583 | −589.3599 | −0.222 | N–H 1.01, N–H 1.01, N–H 1.01 | N–Se 3.10, H–Se 3.15 | 0.10 | 0.03 | yes |
| whole | whole | −610.2962 | −589.3599 | −0.160 | N–H 1.01, N–H 1.01, N–H 1.01 | H–Se 2.88, N–Se 3.64 | 1.69 | 0.10 | yes |
| whole | whole | −610.2636 | −589.3599 | −0.127 | N–H 1.01, N–H 1.01, N–H 1.01 | H–Se 3.22, N–Se 3.75 | 1.43 | 0.05 | yes |
| whole | whole | −610.2515 | −589.3599 | −0.115 | N–H 1.01, N–H 1.01, N–H 1.01 | H–Se 3.17, N–Se 3.88 | 1.41 | 0.04 | yes |
| whole | whole | −610.2466 | −589.3599 | −0.110 | N–H 1.01, N–H 1.01, N–H 1.01 | H–Se 3.33, N–Se 3.82 | 0.47 | 0.06 | yes |
| whole | whole | −610.2439 | −589.3599 | −0.107 | N–H 1.01, N–H 1.01, N–H 1.01 | H–Se 3.04, N–Se 3.40 | 0.40 | 0.05 | yes |
| whole | whole | −610.2378 | −589.3599 | −0.101 | N–H 1.01, N–H 1.01, N–H 1.01 | H–Se 2.89, N–Se 3.87 | 1.63 | 0.06 | yes |
| whole | whole | −610.2166 | −589.3599 | −0.080 | N–H 1.01, N–H 1.01, N–H 1.01 | H–Se 3.04, N–Se 3.87 | 0.23 | 0.02 | yes |

For the most strongly bound try, NH₃, E = −610.7166 − (−589.3599) − (−20.7768) = −0.580 eV. The whole search took 10 minutes on a machine with 60 CPU cores.

## Result

| Molecule | PET-MAD (eV) | Closest contacts (Å) |
| --- | --- | --- |
| NH₃ | −0.58 | H–Se 2.67, N–Pb 2.78 |
| H₂O | −0.46 | H–Se 2.48, O–Pb 2.83 |
| CO₂ | −0.39 | C–Se 3.31, O–Pb 3.35 |
| CO | −0.16 | C–Se 3.61, O–Se 3.64 |
| H₂O, split | 0.22 | H–Se 1.46, O–Si 1.64 |

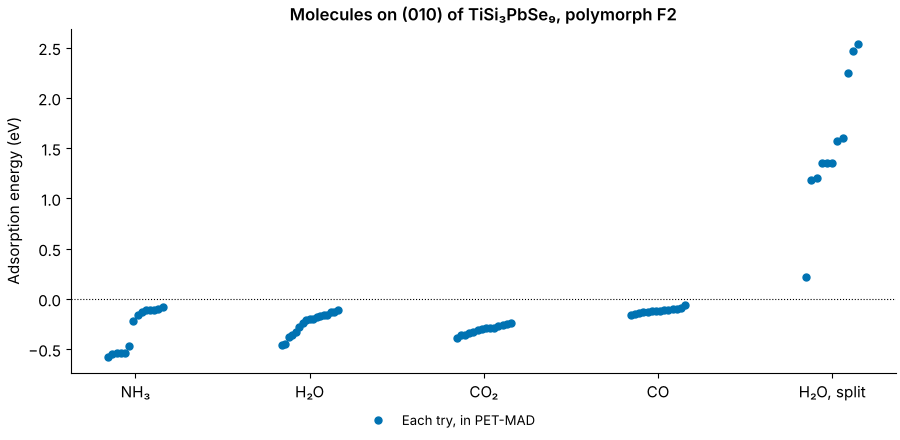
The adsorption energy at the end of each try that counts. Below zero the molecule is bound.

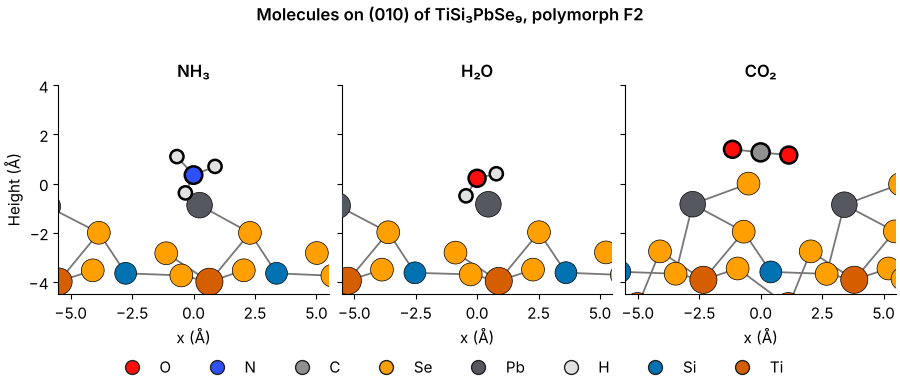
The geometries of the most strongly bound molecules in PET-MAD, seen along y, with a slice of the slab 7.2 Å deep. The molecule's atoms have heavy outlines and are drawn in front, and heights are from the face's outermost atom, which can lie outside the slice.

## Limits

These are static energies at 0 K for one molecule in each cell, with no zero-point energy or entropy. No barrier to splitting was calculated, and a search from random starts can miss the lowest site. Molecules with a spin, such as O₂, were left out, as PET-MAD has none. CO₂ was only started straight, and its lowest try stayed nearly so. Bent and bonded to the face, it might bind far more strongly. Under H₂O, split, an atom of the face moves 2.0 Å. Spin–orbit coupling is left out, though it is strong in Pb. No try has a value in DFT, so these have no error bar.

## Warnings and later runs

These are from the report's output for this calculation, and apply here too.

PET-MAD usually overbinds CO₂. On other faces, DFT bound it more weakly in 95% of 257 checks, by a median of 0.15 eV, or 28%.
